# Phonon polaritons: Be3V3Cu2IO12, polymorph S1

The nominal charges in Be3V3Cu2IO12 are Be +2, V +5, Cu +2, I -1 and O -2.

The modes are from r²SCAN+rVV10 with a Hubbard U of 3.54 eV on Cu, and the response to a field from HSE06, in our DFT code. The log of the vibrations tells of the spins and the U.

Light and a polar vibration of the same frequency mix into a phonon polariton. Its wave vector is k = 2πν√ε(ν), where ε(ν) is ε∞ plus each mode's S/(ν₀² − ν²). The strengths S follow from the Born charges and the modes, and are printed in the log of the infrared spectrum.

With ε∞ of 3.904, 3.727 and 3.904 along x, y and z, and without damping, these give the following. A dash marks a negative permittivity, at which no wave travels.

| cm⁻¹ | ε xx | ε yy | ε zz | k/2π along x, y, z's fields (cm⁻¹) |
| --- | --- | --- | --- | --- |
| 15.4 | 7.37 | 7.73 | 7.37 | 42 43 42 |
| 30.4 | 7.41 | 7.77 | 7.41 | 83 85 83 |
| 45.4 | 7.48 | 7.84 | 7.48 | 124 127 124 |
| 60.4 | 7.62 | 7.95 | 7.62 | 167 170 167 |
| 75.4 | 7.21 | 8.15 | 7.21 | 202 215 202 |
| 90.4 | 10.66 | 8.50 | 10.66 | 295 264 295 |
| 105.4 | 8.32 | 8.99 | 8.32 | 304 316 304 |
| 120.4 | 35.25 | 11.07 | 35.25 | 715 401 715 |
| 135.4 | 4.41 | -9.69 | 4.41 | 284 – 284 |
| 150.4 | 8.96 | 6.26 | 8.96 | 450 376 450 |
| 165.4 | 6.40 | 6.39 | 6.40 | 419 418 419 |
| 180.4 | 8.21 | 7.53 | 8.21 | 517 495 517 |
| 195.4 | 4.77 | 4.87 | 4.77 | 427 431 427 |
| 210.4 | 2.23 | 7.92 | 2.23 | 314 592 314 |
| 225.4 | 9.50 | 15.03 | 9.50 | 695 874 695 |
| 240.4 | 5.94 | 6.79 | 5.94 | 586 626 586 |
| 255.4 | 4.61 | 7.12 | 4.61 | 548 682 548 |
| 270.4 | 6.84 | 0.61 | 6.84 | 707 211 707 |
| 285.4 | -5.59 | 6.62 | -5.59 | – 734 – |
| 300.4 | 7.69 | 6.98 | 7.69 | 833 794 833 |
| 315.4 | 7.72 | 7.88 | 7.72 | 876 885 876 |
| 330.4 | 7.41 | 9.50 | 7.41 | 899 1018 899 |
| 345.4 | 8.57 | 1.15 | 8.57 | 1011 371 1011 |
| 360.4 | 28.38 | 7.21 | 28.38 | 1920 968 1920 |
| 375.4 | 7.57 | 8.37 | 7.57 | 1033 1086 1033 |
| 390.4 | 20.45 | 9.95 | 20.45 | 1765 1232 1765 |
| 405.4 | 15.65 | 15.59 | 15.65 | 1604 1601 1604 |
| 420.4 | 5.97 | -6.57 | 5.97 | 1027 – 1027 |
| 435.4 | 3.08 | 3.36 | 3.08 | 764 798 764 |
| 450.4 | 8.30 | 5.31 | 8.30 | 1297 1038 1297 |
| 465.4 | -2.16 | 6.51 | -2.16 | – 1187 – |
| 480.4 | 4.48 | 3.19 | 4.48 | 1017 858 1017 |
| 495.4 | 5.75 | 6.89 | 5.75 | 1188 1300 1188 |
| 510.4 | 6.52 | 7.35 | 6.52 | 1303 1384 1303 |
| 525.4 | 7.16 | 7.93 | 7.16 | 1406 1480 1406 |
| 540.4 | 7.81 | 8.51 | 7.81 | 1510 1577 1510 |
| 555.4 | 8.57 | 9.15 | 8.57 | 1626 1680 1626 |
| 570.4 | 9.59 | 9.89 | 9.59 | 1766 1794 1766 |
| 585.4 | 11.20 | 10.80 | 11.20 | 1959 1924 1959 |
| 600.4 | 14.74 | 11.99 | 14.74 | 2305 2079 2305 |
| 615.4 | 38.62 | 13.66 | 38.62 | 3824 2274 3824 |
| 630.4 | -1.65 | 18.80 | -1.65 | – 2733 – |
| 645.4 | 2.95 | 19.77 | 2.95 | 1109 2870 1109 |
| 660.4 | 7.89 | 28.72 | 7.89 | 1854 3539 1854 |
| 675.4 | 16.54 | 71.93 | 16.54 | 2747 5728 2747 |
| 690.4 | -12.13 | -31.24 | -12.13 | – – – |
| 705.4 | 7.20 | 23.07 | 7.20 | 1893 3388 1893 |
| 720.4 | 14.99 | 23.08 | 14.99 | 2789 3461 2789 |
| 735.4 | 138.24 | -18.79 | 138.24 | 8647 – 8647 |
| 750.4 | 5.03 | -8.90 | 5.03 | 1683 – 1683 |
| 765.4 | -8.15 | -3.47 | -8.15 | – – – |
| 780.4 | 0.79 | 10.35 | 0.79 | 693 2511 693 |
| 795.4 | -4.38 | -9.71 | -4.38 | – – – |
| 810.4 | 0.95 | -4.80 | 0.95 | 789 – 789 |
| 825.4 | 3.82 | -2.97 | 3.82 | 1613 – 1613 |
| 840.4 | 14.33 | -1.85 | 14.33 | 3181 – 3181 |
| 855.4 | -0.90 | -1.00 | -0.90 | – – – |
| 870.4 | 4.26 | -0.32 | 4.26 | 1796 – 1796 |
| 885.4 | 14.07 | 0.37 | 14.07 | 3321 542 3321 |
| 900.4 | -14.94 | 2.51 | -14.94 | – 1426 – |
| 915.4 | -3.13 | 0.59 | -3.13 | – 705 – |
| 930.4 | -0.54 | 1.56 | -0.54 | – 1162 – |
| 945.4 | 0.93 | 3.13 | 0.93 | 910 1672 910 |
| 960.4 | 2.31 | 325.35 | 2.31 | 1460 17323 1460 |
| 975.4 | 5.74 | -1.49 | 5.74 | 2338 – 2338 |
| 990.4 | -1.52 | -0.02 | -1.52 | – – – |
| 1005.4 | 2.35 | 0.59 | 2.35 | 1542 770 1542 |
| 1020.4 | 6.63 | 1.06 | 6.63 | 2628 1049 2628 |
| 1035.4 | -14.51 | 0.82 | -14.51 | – 937 – |
| 1050.4 | -2.09 | 1.22 | -2.09 | – 1163 – |
| 1065.4 | -0.38 | 1.42 | -0.38 | – 1270 – |
| 1080.4 | 0.38 | 1.57 | 0.38 | 670 1355 670 |
| 1095.4 | 0.85 | 1.70 | 0.85 | 1008 1429 1008 |
| 1110.4 | 1.17 | 1.81 | 1.17 | 1201 1495 1201 |
| 1125.4 | 1.42 | 1.91 | 1.42 | 1339 1556 1339 |
| 1140.4 | 1.61 | 2.00 | 1.61 | 1448 1612 1448 |
| 1155.4 | 1.78 | 2.08 | 1.78 | 1539 1666 1539 |
| 1170.4 | 1.91 | 2.15 | 1.91 | 1619 1717 1619 |
| 1185.4 | 2.03 | 2.22 | 2.03 | 1690 1766 1690 |
| 1200.4 | 2.14 | 2.28 | 2.14 | 1755 1813 1755 |
| 1215.4 | 2.23 | 2.34 | 2.23 | 1815 1859 1815 |
| 1230.4 | 2.31 | 2.39 | 2.31 | 1872 1903 1872 |
| 1245.4 | 2.39 | 2.44 | 2.39 | 1925 1946 1925 |
| 1260.4 | 2.46 | 2.49 | 2.46 | 1977 1989 1977 |
| 1275.4 | 2.52 | 2.53 | 2.52 | 2025 2030 2025 |
| 1290.4 | 2.58 | 2.57 | 2.58 | 2073 2070 2073 |
| 1305.4 | 2.63 | 2.61 | 2.63 | 2118 2110 2118 |
| 1320.4 | 2.68 | 2.65 | 2.68 | 2163 2149 2163 |
| 1335.4 | 2.73 | 2.68 | 2.73 | 2206 2188 2206 |

Where some of the whole tensor's principal values are negative and others positive the crystal is hyperbolic, and guides light on cones. These are the ranges over which the number of negative values stays the same, leaving out those narrower than 3 cm⁻¹:

| From (cm⁻¹) | To (cm⁻¹) | Signs |
| --- | --- | --- |
| 134 | 138 | one principal value negative |
| 411 | 414 | two negative |
| 415 | 426 | one principal value negative |
| 429 | 432 | two negative |
| 461 | 467 | two negative |
| 620 | 631 | two negative |
| 637 | 641 | two negative |
| 683 | 689 | all three negative |
| 690 | 693 | all three negative |
| 694 | 698 | one principal value negative |
| 713 | 719 | one principal value negative |
| 722 | 737 | one principal value negative |
| 737 | 749 | all three negative |
| 749 | 755 | one principal value negative |
| 756 | 773 | all three negative |
| 773 | 779 | two negative |
| 785 | 789 | one principal value negative |
| 789 | 806 | all three negative |
| 806 | 845 | one principal value negative |
| 845 | 857 | all three negative |
| 857 | 877 | one principal value negative |
| 894 | 903 | two negative |
| 904 | 910 | all three negative |
| 910 | 935 | two negative |
| 961 | 983 | one principal value negative |
| 983 | 991 | all three negative |
| 991 | 994 | two negative |
| 1031 | 1072 | two negative |

A flat face binds a surface polariton near where ε rises through −1, and a small sphere resonates where it rises through −2. Taking each axis as if it were isotropic, and leaving out crossings that lie within 1 cm⁻¹ of a mode with strength along that axis:

| Axis | ε = −1 (cm⁻¹) | ε = −2 (cm⁻¹) |
| --- | --- | --- |
| x | 122, 156, 230, 363, 415, 432, 466, 631, 640, 689, 693, 748, 777, 802, 855, 927, 991, 1058 | 156, 230, 363, 414, 431, 465, 630, 640, 689, 692, 748, 775, 799, 854, 920, 990, 1051 |
| y | 131, 137, 231, 270, 345, 425, 698, 720, 771, 907, 979 | 131, 137, 231, 270, 344, 423, 698, 719, 769, 838, 906, 973 |
| z | 122, 156, 230, 363, 415, 432, 466, 631, 640, 689, 693, 748, 777, 802, 855, 927, 991, 1058 | 156, 230, 363, 414, 431, 465, 630, 640, 689, 692, 748, 775, 799, 854, 920, 990, 1051 |

With a break of under 0.5 cm⁻¹ taken as none, the widest band in which ε is under −1 is 893.6–926.7 cm⁻¹ along x, 784.9–856.2 cm⁻¹ along y and 893.6–926.7 cm⁻¹ along z. Such a band can end within 1 cm⁻¹ of a mode, and so at a crossing that the table leaves out.

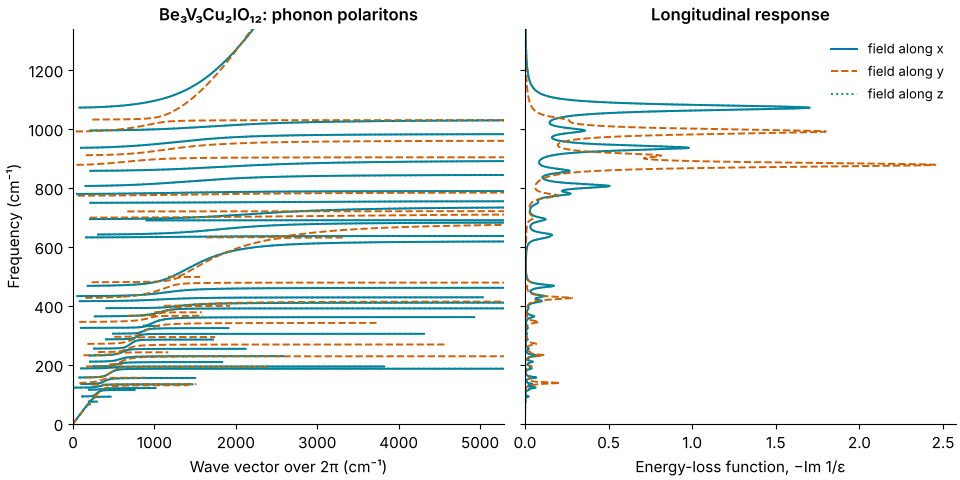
Left: the dispersion of light in polymorph S1 of Be3V3Cu2IO12, without damping, for a field along each Cartesian axis. No wave travels where a curve is missing. Right: the energy-loss function with the assumed widths, which peaks at the longitudinal frequencies.

The widest ranges over which it is hyperbolic without a break, on a grid with steps of 0.22 cm⁻¹, are 1030–1072, 806–845 and 910–935 cm⁻¹.
